# The statistical mechanics of Zn5SbSe4SCl3

The nominal charges in Zn5SbSe4SCl3 are Zn +2, Sb +3, Se -2, S -2 and Cl -1. This works out the orderings within each of its polymorphs, which polymorph is lowest at each temperature, and whether it would split into other compounds. These energies come from a learned interatomic potential, not from DFT, and are for static structures at zero pressure. Heights are in meV per atom above the lowest state that the search found. A structure is given by its space group, its conventional cell in Å and degrees, and one atom of each site, with its Wyckoff position and fractional coordinates. Wave vectors and meshes refer to the primitive cell that was calculated, which isn't always the one printed. An atom's neighbours are those within 1.2 times the distance of its nearest, with each distance scaled by the two atoms' covalent radii, and any within the sum of those radii.

## Exchanges

The energy in eV to exchange two atoms and relax, from the cheapest to the dearest exchange tried:
In S1, in a cell of 42 atoms: S with Cl, 1.03 to 1.93; S with Se, 0.02 to 0.24; Cl with Se, 0.21 to 2.22; Zn with Sb, 1.65 to 3.32.
In S2, in a cell of 56 atoms: S with Cl, 1.05 to 2.05; S with Se, 0.01 to 0.24; Cl with Se, 1.13 to 2.23; Zn with Sb, 1.23 to 3.17.
In S89, in a cell of 56 atoms: S with Cl, 1.05 to 2.02; S with Se, 0.01 to 0.24; Cl with Se, 0.43 to 2.21; Zn with Sb, 1.46 to 3.05.
In S97, in a cell of 28 atoms: S with Cl, 1.50 to 1.68; S with Se, 0.05 to 0.21; Cl with Se, 1.05 to 2.01; Zn with Sb, 0.82 to 2.53.

## Framework F1

Framework F1 was taken from state S2. In its cell of 56 atoms, S and Se share sites, which gives 4845 arrangements. With the shared sites taken as alike it has space group Pm, and 8 symmetry operations map the cell on itself. Symmetry leaves 667 distinct ones, and all were relaxed.

At 900 K, kT = 0.07756 eV. For F1, the 10 largest terms g exp(−ΔE/kT), with ΔE in eV for the cell of 56 atoms above its lowest ordering, and g the number of arrangements that an ordering stands for:
8 × exp(−0.0027/0.07756) = 7.727
8 × exp(−0.0029/0.07756) = 7.711
8 × exp(−0.0114/0.07756) = 6.909
8 × exp(−0.0116/0.07756) = 6.889
8 × exp(−0.0134/0.07756) = 6.727
8 × exp(−0.0195/0.07756) = 6.222
8 × exp(−0.0203/0.07756) = 6.155
8 × exp(−0.0210/0.07756) = 6.102
8 × exp(−0.0217/0.07756) = 6.05
8 × exp(−0.0217/0.07756) = 6.045
The other 657 orderings add 505.6.
Z = 572.1, so F = −kT ln Z = -0.4924 eV for the cell, or -8.79 meV/atom. The mean ΔE is 0.0963 eV, so S = ln Z + ⟨ΔE⟩/kT = 6.349 + 1.241 = 7.591 k for the cell, against ln 4845 = 8.486 k for a random arrangement.

The lowest ordering of F1:
Pm; a 3.917, b 3.897, c 21.642, α 90.0, β 94.6, γ 90.0
Zn 1b 0.683 0.500 0.646
Zn 1b 0.589 0.500 0.377
Zn 1a 0.236 0.000 0.767
Zn 1b 0.833 0.500 0.988
Zn 1a 0.121 0.000 0.512
Sb 1a 0.748 0.000 0.212
Se 1b 0.363 0.500 0.163
Se 1a 0.430 0.000 0.314
Se 1a 0.652 0.000 0.579
Se 1b 0.108 0.500 0.445
S 1b 0.210 0.500 0.707
Cl 1a 0.761 0.000 0.825
Cl 1b 0.309 0.500 0.933
Cl 1a 0.860 0.000 0.046
Zn has 4 Se/S/Cl at 2.30–2.48 Å; Sb has 3 Se at 2.62–2.63 Å.
Volume 23.52 Å³/atom. Energy +0.2 meV/atom.

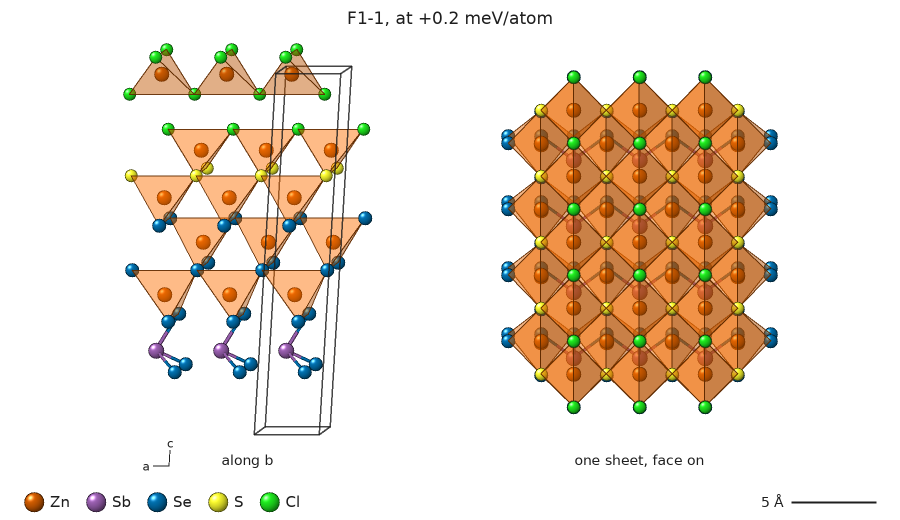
F1-1, at +0.2 meV/atom, seen along b (left) and as one sheet, face on (right), with its conventional cell outlined. Polyhedra are drawn round Zn.

The special quasirandom structure of F1, relaxed:
P1; a 7.843, b 8.731, c 21.606, α 87.9, β 85.4, γ 63.3
Zn 0.340 0.999 0.360
Zn 0.293 0.997 0.623
Zn 0.989 0.258 0.231
Zn 0.416 0.001 0.011
Zn 0.930 0.259 0.493
Zn 0.090 0.500 0.355
Zn 0.033 0.502 0.622
Zn 0.747 0.742 0.231
Zn 0.166 0.501 0.009
Zn 0.689 0.740 0.493
Zn 0.840 0.999 0.360
Zn 0.785 0.009 0.626
Zn 0.489 0.258 0.231
Zn 0.916 0.001 0.011
Zn 0.434 0.250 0.490
Zn 0.590 0.500 0.355
Zn 0.552 0.491 0.624
Zn 0.247 0.741 0.230
Zn 0.666 0.500 0.009
Zn 0.184 0.749 0.491
Sb 0.249 0.251 0.787
Sb 0.000 0.749 0.787
Sb 0.748 0.250 0.784
Sb 0.500 0.751 0.788
Se 0.180 0.002 0.836
Se 0.091 0.250 0.685
Se 0.104 0.999 0.293
Se 0.196 0.254 0.424
Se 0.048 0.003 0.557
Se 0.933 0.499 0.836
Se 0.838 0.753 0.686
Se 0.950 0.745 0.425
Se 0.682 0.002 0.834
Se 0.604 0.000 0.293
Se 0.699 0.254 0.424
Se 0.554 0.998 0.556
Se 0.433 0.498 0.835
Se 0.346 0.745 0.686
Se 0.453 0.746 0.425
Se 0.303 0.499 0.558
S 0.854 0.500 0.294
S 0.799 0.499 0.558
S 0.599 0.252 0.686
S 0.354 0.500 0.294
Cl 0.251 0.258 0.173
Cl 0.154 0.000 0.067
Cl 0.306 0.249 0.953
Cl 0.010 0.741 0.172
Cl 0.904 0.501 0.065
Cl 0.054 0.752 0.953
Cl 0.752 0.258 0.172
Cl 0.654 0.000 0.067
Cl 0.805 0.249 0.953
Cl 0.510 0.742 0.172
Cl 0.404 0.501 0.065
Cl 0.554 0.752 0.953
Zn has 4 Se/S/Cl at 2.30–2.49 Å; Sb has 3 Se/S at 2.50–2.64 Å.
Volume 23.53 Å³/atom. Energy +1.9 meV/atom.

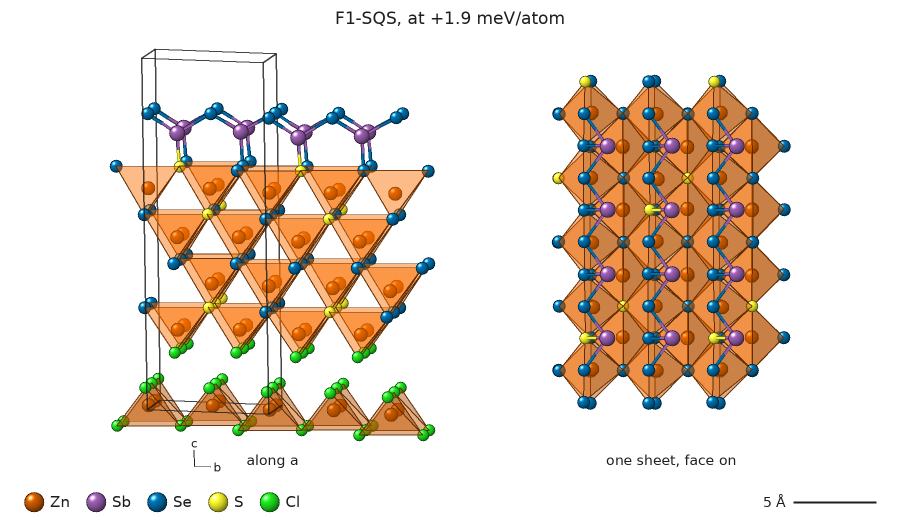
F1-SQS, at +1.9 meV/atom, seen along a (left) and as one sheet, face on (right), with its conventional cell outlined. Polyhedra are drawn round Zn.

## Framework F2

Framework F2 was taken from state S89. In its cell of 56 atoms, S, Cl and Se share sites, which gives 1093966309800 arrangements. With the shared sites taken as alike it has space group P1, and 1 symmetry operations map the cell on itself. 1337 distinct ones were relaxed. A lattice cluster expansion proposed most of them, by importance sampling, but every energy is the potential's own. In 292 the atoms left the framework as they relaxed.

At 300 K, kT = 0.02585 eV. For F2, the 10 largest terms g exp(−ΔE/kT), with ΔE in eV for the cell of 56 atoms above its lowest ordering, and g the number of arrangements that an ordering stands for:
1160 × exp(−0.0833/0.02585) = 46.18
115.9 × exp(−0.0249/0.02585) = 44.21
16.33 × exp(−0.0136/0.02585) = 9.649
47.9 × exp(−0.0489/0.02585) = 7.228
14.46 × exp(−0.0211/0.02585) = 6.392
7.72 × exp(−0.0065/0.02585) = 6.005
23.4 × exp(−0.0357/0.02585) = 5.888
9.382 × exp(−0.0128/0.02585) = 5.726
11.64 × exp(−0.0192/0.02585) = 5.535
2509 × exp(−0.1722/0.02585) = 3.211
The other 1327 orderings add 87.89.
Z = 227.9, so F = −kT ln Z = -0.1403 eV for the cell, or -2.51 meV/atom. The mean ΔE is 0.0474 eV, so S = ln Z + ⟨ΔE⟩/kT = 5.429 + 1.833 = 7.262 k for the cell, against ln 1093966309800 = 27.721 k for a random arrangement.

At 900 K, kT = 0.07756 eV. For F2, the 10 largest terms g exp(−ΔE/kT), with ΔE in eV for the cell of 56 atoms above its lowest ordering, and g the number of arrangements that an ordering stands for:
1160 × exp(−0.0833/0.07756) = 396
2509 × exp(−0.1722/0.07756) = 272.4
1640 × exp(−0.1876/0.07756) = 146
1.31e+04 × exp(−0.3791/0.07756) = 98.78
115.9 × exp(−0.0249/0.07756) = 84.06
7.389e+04 × exp(−0.5359/0.07756) = 73.77
9.036e+04 × exp(−0.5664/0.07756) = 60.82
413.7 × exp(−0.1962/0.07756) = 32.96
47.9 × exp(−0.0489/0.07756) = 25.5
119.4 × exp(−0.1408/0.07756) = 19.44
The other 1327 orderings add 609.9.
Z = 1820, so F = −kT ln Z = -0.5822 eV for the cell, or -10.40 meV/atom. The mean ΔE is 0.1644 eV, so S = ln Z + ⟨ΔE⟩/kT = 7.506 + 2.119 = 9.626 k for the cell, against ln 1093966309800 = 27.721 k for a random arrangement.

For F2 against temperature: the mean energy and the free energy of the arrangements (meV/atom above the lowest state, without vibrations), their entropy and heat capacity (k per atom), the lowest ordering's share, and the Warren–Cowley parameters of nearest shared sites (S-Cl, S-Se, Cl-Se), which are negative where unlike neighbours are commoner than by chance. Where the atoms' sizes differ much, that shell can miss the longer bonds, and since the parameters are normalised by the overall composition they can then pass their usual bounds. An ordering's symmetry copies count as arrangements here. A random arrangement's entropy is 0.495 k per atom.
100 K: E +1.1, F +0.3, S 0.095, C 0.026, lowest 3.0%, α 0.31 -0.12 0.43; 75% rests on samples worth 8 independent ones
200 K: E +1.4, F -0.6, S 0.115, C 0.035, lowest 0.9%, α 0.45 -0.16 0.38; 85% rests on samples worth 9 independent ones
300 K: E +1.7, F -1.7, S 0.130, C 0.036, lowest 0.4%, α 0.50 -0.13 0.35; 90% rests on samples worth 9 independent ones
450 K: E +2.1, F -3.4, S 0.144, C 0.033, lowest 0.2%, α 0.53 -0.09 0.34; 93% rests on samples worth 8 independent ones
600 K: E +2.6, F -5.3, S 0.153, C 0.035, lowest 0.1%, α 0.53 -0.08 0.34; 95% rests on samples worth 9 independent ones
750 K: E +3.1, F -7.4, S 0.162, C 0.047, lowest 0.1%, α 0.51 -0.07 0.34; 97% rests on samples worth 10 independent ones
900 K: E +3.8, F -9.5, S 0.172, C 0.059, lowest 0.1%, α 0.48 -0.07 0.33; 97% rests on samples worth 11 independent ones
1050 K: E +4.6, F -11.8, S 0.181, C 0.063, lowest under 0.05%, α 0.46 -0.08 0.33; 98% rests on samples worth 12 independent ones
1200 K: E +5.4, F -14.2, S 0.190, C 0.060, lowest under 0.05%, α 0.43 -0.08 0.32; 98% rests on samples worth 12 independent ones
1500 K: E +6.8, F -19.3, S 0.202, C 0.046, lowest under 0.05%, α 0.40 -0.09 0.30; 99% rests on samples worth 9 independent ones
1800 K: E +7.8, F -24.6, S 0.209, C 0.037, lowest under 0.05%, α 0.38 -0.09 0.28; 99% rests on samples worth 7 independent ones

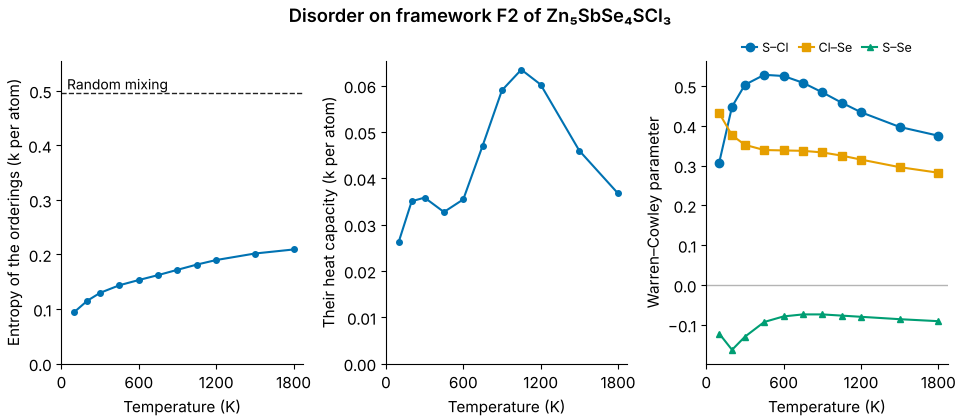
The orderings of framework F2 in equilibrium, without vibrations. Their entropy is 0.130 k per atom at 300 K and 0.172 at 900 K, against 0.495 for random mixing. A negative Warren–Cowley parameter means that unlike neighbours are commoner than by chance.

The lowest ordering of F2:
P1; a 5.544, b 11.157, c 21.612, α 86.7, β 86.8, γ 89.6
Zn 0.911 0.705 0.644
Zn 0.960 0.729 0.377
Zn 0.379 0.195 0.766
Zn 0.335 0.667 0.990
Zn 0.435 0.215 0.513
Zn 0.414 0.454 0.644
Zn 0.458 0.477 0.378
Zn 0.892 0.935 0.766
Zn 0.332 0.394 0.988
Zn 0.950 0.974 0.513
Zn 0.929 0.205 0.640
Zn 0.958 0.228 0.378
Zn 0.388 0.691 0.764
Zn 0.836 0.168 0.987
Zn 0.444 0.720 0.511
Zn 0.398 0.955 0.640
Zn 0.461 0.978 0.378
Zn 0.885 0.443 0.763
Zn 0.340 0.941 0.988
Zn 0.941 0.470 0.511
Sb 0.130 0.564 0.212
Sb 0.629 0.315 0.213
Sb 0.129 0.064 0.213
Sb 0.628 0.813 0.213
Se 0.069 0.784 0.164
Se 0.287 0.142 0.315
Se 0.200 0.347 0.446
Se 0.571 0.034 0.165
Se 0.787 0.892 0.314
Se 0.678 0.839 0.577
Se 0.700 0.598 0.444
Se 0.072 0.285 0.165
Se 0.287 0.641 0.315
Se 0.177 0.587 0.577
Se 0.199 0.850 0.445
Se 0.575 0.535 0.165
Se 0.787 0.392 0.315
Se 0.650 0.072 0.704
Se 0.677 0.335 0.577
Se 0.700 0.098 0.446
S 0.149 0.324 0.704
S 0.178 0.087 0.577
S 0.649 0.573 0.704
S 0.151 0.821 0.704
Cl 0.120 0.561 0.821
Cl 0.123 0.809 0.935
Cl 0.095 0.525 0.043
Cl 0.620 0.315 0.822
Cl 0.606 0.057 0.928
Cl 0.574 0.275 0.048
Cl 0.125 0.059 0.823
Cl 0.092 0.291 0.928
Cl 0.071 0.045 0.048
Cl 0.630 0.804 0.823
Cl 0.571 0.537 0.935
Cl 0.551 0.797 0.044
Zn has 4 Se/S/Cl at 2.27–2.49 Å; Sb has 3 Se at 2.61–2.64 Å.
Volume 23.79 Å³/atom. Energy +0.9 meV/atom.

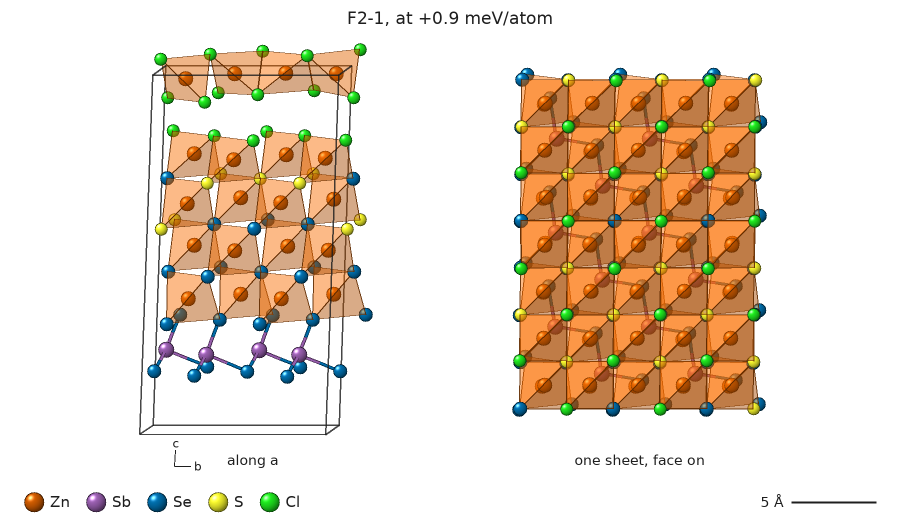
F2-1, at +0.9 meV/atom, seen along a (left) and as one sheet, face on (right), with its conventional cell outlined. Polyhedra are drawn round Zn.

The special quasirandom structure of F2, relaxed:
P1; a 5.792, b 11.070, c 21.168, α 85.9, β 86.2, γ 89.3
Zn 0.786 0.821 0.665
Zn 0.959 0.759 0.386
Zn 0.371 0.182 0.846
Zn 0.379 0.647 0.971
Zn 0.426 0.216 0.519
Zn 0.452 0.396 0.682
Zn 0.470 0.494 0.390
Zn 0.815 0.958 0.811
Zn 0.357 0.365 0.999
Zn 0.981 0.008 0.514
Zn 0.910 0.216 0.728
Zn 0.970 0.261 0.380
Zn 0.447 0.668 0.785
Zn 0.845 0.155 0.991
Zn 0.432 0.735 0.506
Zn 0.285 0.021 0.680
Zn 0.482 0.008 0.376
Zn 0.926 0.507 0.730
Zn 0.416 0.934 0.978
Zn 0.949 0.481 0.521
Sb 0.235 0.458 0.207
Sb 0.542 0.261 0.242
Sb 0.105 0.994 0.150
Sb 0.645 0.782 0.222
Se 0.065 0.588 0.822
Se 0.228 0.139 0.312
Se 0.201 0.363 0.454
Se 0.553 0.976 0.155
Se 0.607 0.333 0.780
Se 0.786 0.907 0.313
Se 0.616 0.619 0.683
Se 0.648 0.060 0.903
Se 0.713 0.614 0.452
Se 0.557 0.227 0.062
Se 0.213 0.879 0.445
Se 0.051 0.974 0.031
Se 0.770 0.737 0.843
Se 0.747 0.406 0.314
Se 0.684 0.015 0.703
Se 0.712 0.124 0.448
S 0.045 0.776 0.176
S 0.082 0.372 0.663
S 0.162 0.111 0.586
S 0.141 0.079 0.782
Cl 0.260 0.806 0.902
Cl 0.102 0.526 0.021
Cl 0.687 0.862 0.559
Cl 0.040 0.322 0.148
Cl 0.235 0.634 0.334
Cl 0.175 0.816 0.682
Cl 0.115 0.279 0.920
Cl 0.163 0.621 0.569
Cl 0.544 0.527 0.134
Cl 0.576 0.491 0.924
Cl 0.641 0.357 0.576
Cl 0.591 0.767 0.027
Zn has 3 or 4 Se/S/Cl at 2.23–2.79 Å; Sb has 2 or 3 Se/S/Cl at 2.38–2.64 Å; Se–Se contacts of 2.40 Å.
Volume 24.12 Å³/atom. Energy +111.0 meV/atom.

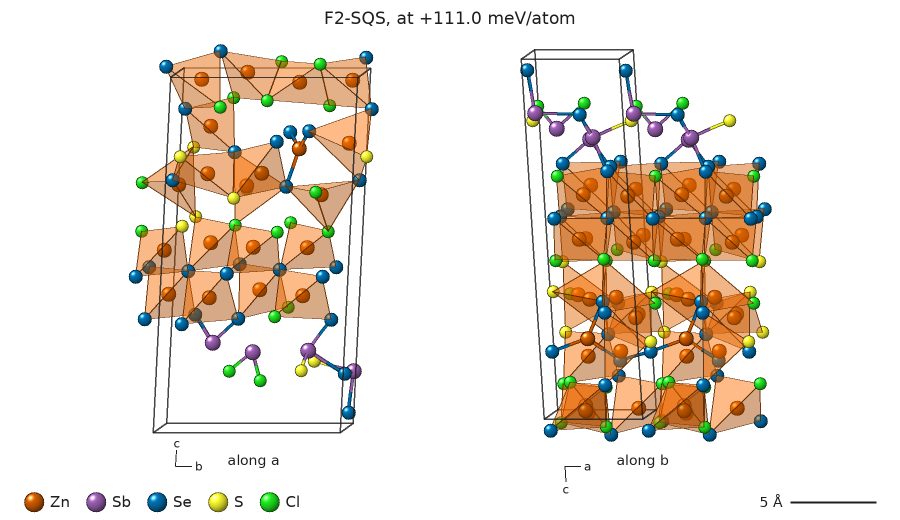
F2-SQS, at +111.0 meV/atom, seen along a (left) and along b (right), with its conventional cell outlined. Polyhedra are drawn round Zn where four to nine neighbours enclose it.

## Framework F3

Framework F3 was taken from state S97. In its cell of 28 atoms, S and Se share sites, which gives 45 arrangements. With the shared sites taken as alike it has space group Pm, and 4 symmetry operations map the cell on itself. Symmetry leaves 19 distinct ones, and all were relaxed.

At 900 K, kT = 0.07756 eV. For F3, the 10 largest terms g exp(−ΔE/kT), with ΔE in eV for the cell of 28 atoms above its lowest ordering, and g the number of arrangements that an ordering stands for:
4 × exp(−0.0466/0.07756) = 2.194
1 × exp(−0.0000/0.07756) = 1
4 × exp(−0.1364/0.07756) = 0.6892
2 × exp(−0.0950/0.07756) = 0.5873
2 × exp(−0.0962/0.07756) = 0.5785
4 × exp(−0.1564/0.07756) = 0.5324
1 × exp(−0.0811/0.07756) = 0.3512
2 × exp(−0.1965/0.07756) = 0.1588
2 × exp(−0.1975/0.07756) = 0.1567
4 × exp(−0.2530/0.07756) = 0.1533
The other 9 orderings add 0.6035.
Z = 7.004, so F = −kT ln Z = -0.1510 eV for the cell, or -5.39 meV/atom. The mean ΔE is 0.0953 eV, so S = ln Z + ⟨ΔE⟩/kT = 1.947 + 1.229 = 3.175 k for the cell, against ln 45 = 3.807 k for a random arrangement.

The lowest ordering of F3:
P1; a 3.901, b 6.390, c 13.807, α 93.7, β 90.0, γ 90.0
Zn 0.582 0.874 0.970
Zn 0.082 0.416 0.376
Zn 0.584 0.479 0.630
Zn 0.082 0.879 0.201
Zn 0.582 0.382 0.123
Sb 0.084 0.013 0.587
Se 0.583 0.318 0.465
Se 0.084 0.330 0.710
Se 0.082 0.261 0.208
Se 0.584 0.848 0.688
S 0.582 0.749 0.124
Cl 0.082 0.748 0.896
Cl 0.083 0.779 0.357
Cl 0.583 0.232 0.965
Zn has 4 Se/S/Cl at 2.29–2.47 Å; Sb has 3 Se at 2.56–2.66 Å.
Volume 24.53 Å³/atom. Energy +0.9 meV/atom.

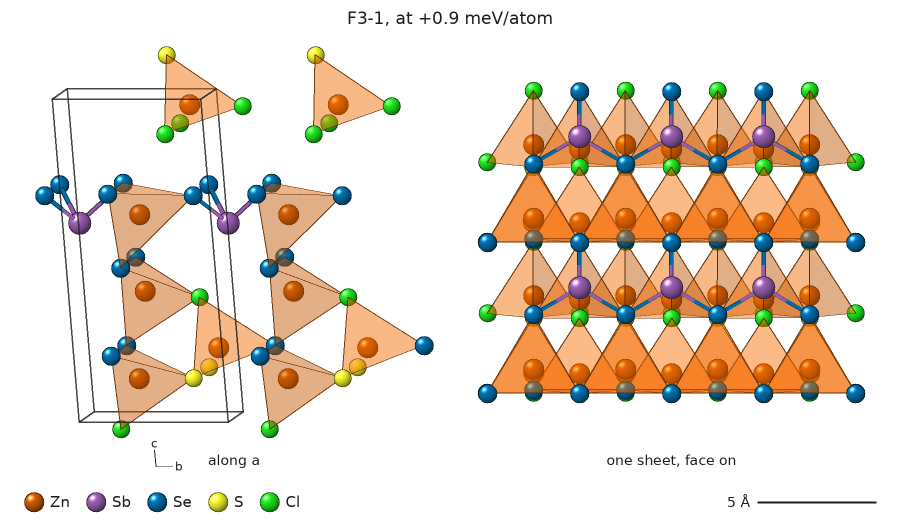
F3-1, at +0.9 meV/atom, seen along a (left) and as one sheet, face on (right), with its conventional cell outlined. Polyhedra are drawn round Zn.

The special quasirandom structure of F3, relaxed:
P1; a 7.528, b 7.530, c 13.890, α 86.6, β 86.6, γ 62.2
Zn 0.142 0.726 0.036
Zn 0.175 0.240 0.618
Zn 0.951 0.539 0.370
Zn 0.398 0.479 0.791
Zn 0.889 0.471 0.872
Zn 0.645 0.225 0.035
Zn 0.659 0.756 0.618
Zn 0.455 0.032 0.376
Zn 0.898 0.979 0.791
Zn 0.389 0.971 0.875
Sb 0.975 0.054 0.415
Sb 0.473 0.557 0.416
Se 0.872 0.453 0.534
Se 0.078 0.660 0.876
Se 0.133 0.211 0.292
Se 0.088 0.166 0.785
Se 0.140 0.721 0.314
Se 0.579 0.160 0.876
Se 0.585 0.669 0.785
Se 0.638 0.221 0.318
S 0.377 0.958 0.533
S 0.627 0.713 0.304
Cl 0.335 0.415 0.110
Cl 0.349 0.426 0.636
Cl 0.822 0.402 0.030
Cl 0.832 0.915 0.111
Cl 0.846 0.929 0.636
Cl 0.320 0.903 0.032
Zn has 4 Se/S/Cl at 2.29–2.48 Å; Sb has 3 Se/S at 2.44–2.68 Å.
Volume 24.83 Å³/atom. Energy +9.9 meV/atom.

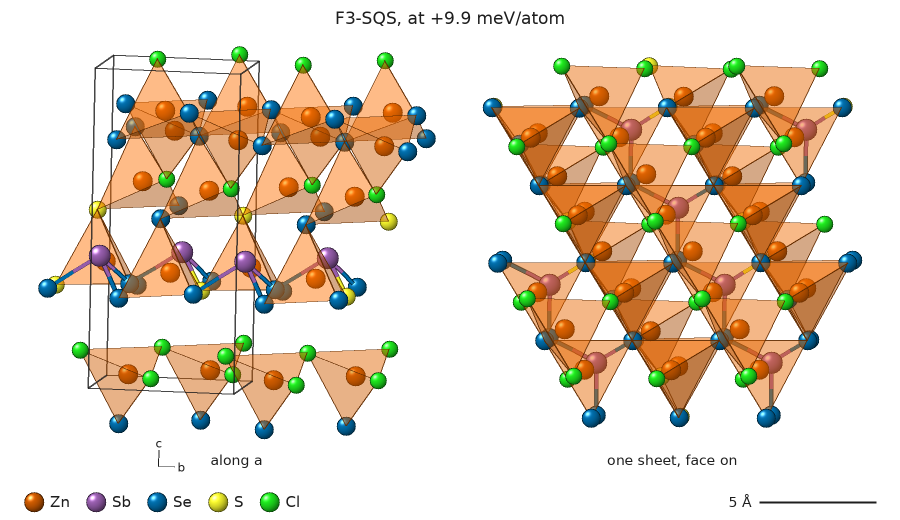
F3-SQS, at +9.9 meV/atom, seen along a (left) and as one sheet, face on (right), with its conventional cell outlined. Polyhedra are drawn round Zn.

## Competing phases

132 phases of these elements were relaxed in the same potential. They are known or predicted structures, some with an element swapped. The lowest mixture of them with the composition Zn5SbSe4SCl3, by shares of the atoms, with formation energies in eV per atom:
0.1429 of ZnS (F-43m), -1.0294
0.1786 of Sb2Se3 (Pnma), -0.2854
0.3571 of ZnSe (F-43m), -0.9078
0.3214 of ZnCl2 (P42/nmc), -1.3333
The mixture's formation energy is -0.9508 and that of the lowest state of Zn5SbSe4SCl3 is -0.9129 eV per atom, so the crystal lies 37.9 meV/atom above the mixture at 0 K, without zero-point energy. At 0 K in this potential, Zn5SbSe4SCl3 is unstable against decomposition into ZnS, Sb2Se3, ZnSe and ZnCl2. A competing phase that the list lacks would raise that height.

Other phases, with the space group that each started in, its formation energy in eV per atom and its height in meV per atom above that mixture's plane, which isn't unique, as the mixture has fewer phases than elements:
Se (P3121) 0.000, 0
ZnS (R3m) -1.029, 0
ZnS (P63mc) -1.029, 0
ZnSe (P63mc) -0.907, +1
SbSe2 (C2/m) -0.237, +1
ZnCl2 (I-42d) -1.332, +2
ZnCl2 (P21/c) -1.332, +2
ZnSe (P63mc) -0.905, +3
ZnCl2 (Pna21) -1.330, +3
Zn3Se2S (Cc) -0.944, +4
Zn5SeS4 (I-4m2) -1.000, +5
Zn3SeS2 (Cc) -0.984, +5
Zn5Se4S (R3m) -0.925, +7
Zn4Se3S (R3m) -0.930, +8
Zn4SeS3 (R3m) -0.991, +8
Zn2SeS (P-4m2) -0.960, +9
Zn2SeS (R3m) -0.957, +11
Se (P21/c) 0.020, +20
Sb2Se3 (C2/m) -0.263, +23
Sb2Se3 (R-3m) -0.262, +23
SbSeCl (Pnma) -0.560, +42
SbSeCl (Pnma) -0.555, +47
SbSe8Cl3 (P-1) -0.281, +51
Sb4Se3S3 (Pmc21) -0.292, +67
Sb2Se2S (R-3m) -0.266, +68
Sb2Se5 (P21/c) -0.135, +69
SbSe2 (P-3m1) -0.157, +80
Sb2Se2S (R3m) -0.242, +92
SbCl3 (Pnma) -0.896, +101
SbCl3 (P21/c) -0.894, +103
SbSCl (Pnma) -0.579, +104
Sb4S5Cl2 (Pnma) -0.462, +106
SbCl3 (P212121) -0.890, +108
Sb8Se9 (R-3m) -0.227, +108
Se2S (C2) 0.032, +113
Sb2S3 (Pnma) -0.314, +118
Sb2S3 (Pmn21) -0.314, +118
Sb5Se8 (F-43m) -0.154, +120
Sb3SeCl7 (Cm) -0.755, +134
SbCl3 (R-3) -0.859, +138
SbSe (P-3m1) -0.214, +143
SbS2 (C2/m) -0.250, +150
Sb2Se17Cl12 (P-1) -0.314, +155
SbS2 (P21) -0.245, +155
Sb2S3 (C2/m) -0.276, +156
Sb2S3 (P-1) -0.275, +157
SeS (P1) 0.038, +159
Sb2SeS2 (R-3m) -0.222, +161
SbSe (P21/c) -0.191, +166
Sb3S4Cl (Cc) -0.353, +172
SbSe9Cl7 (P21/c) -0.309, +183
SbS8Cl3 (P-1) -0.300, +194
SeS2 (P1) 0.039, +201
Sb4S5 (P21/m) -0.239, +213
Sb11S18 (P1) -0.207, +215
SbS24Cl3 (R3m) -0.124, +227
Sb4Se3 (R-3m) -0.181, +227
Sb8S9 (P2/c) -0.237, +227
SeS7 (P1) 0.019, +231
SbS (C2/c) -0.238, +240
S (Fddd) 0.000, +243
S (P2/c) 0.002, +245
S (P21) 0.003, +246
S (P212121) 0.007, +250
SbS (P21/c) -0.221, +258
Sb8S9 (R-3m) -0.195, +270
Se2Cl (Pnma) -0.073, +291
SbS (P-3m1) -0.180, +298
Se3Cl2 (P21/c) -0.134, +303
SeS7Cl2 (Pnma) -0.071, +318
Sb2Se (P-3m1) -0.140, +335
SbCl5 (P21/c) -0.679, +350
Se5Cl3 (P1) -0.051, +358
Sb4S3 (R-3m) -0.147, +365
SbCl5 (P63/mmc) -0.664, +365
SbCl5 (Pmmn) -0.664, +365
SeCl (Fdd2) -0.167, +379
SeCl (P21/c) -0.166, +380
SeCl (Aea2) -0.162, +384
Sb8Se3 (R-3m) -0.113, +406
SbSeCl9 (P21/m) -0.521, +438
SbSeCl9 (C2/m) -0.514, +444
SbSeCl9 (R-3m) -0.514, +444
Sb2S (P-3m1) -0.111, +446
Sb10Se3 (R-3m) -0.094, +454
ZnCl4 (C2/m) -0.752, +485
Sb8S3 (R-3m) -0.086, +499
SbSCl9 (R-3m) -0.474, +507
SbSCl9 (C2/m) -0.474, +507
SCl (Fdd2) -0.139, +529
SCl (P21/c) -0.136, +532
Sb10S3 (R-3m) -0.070, +535
Sb16Se3 (R-3m) -0.063, +537
SCl (Aea2) -0.129, +539
Sb2Cl13 (P-1) -0.450, +592
Sb16S3 (R-3m) -0.045, +594
SeCl4 (C2/c) -0.274, +599
ZnCl6 (P-1) -0.498, +698
SCl2 (P212121) -0.108, +701
Sb (R-3m) 0.000, +714
SbCl11 (P-1) -0.320, +741
Sb (Pm-3m) 0.044, +757
Sb (Pmma) 0.044, +757
SCl4 (C2/c) -0.106, +816
S2Cl13 (P-1) 0.013, +992
ZnSb2 (P21/c) -0.075, +1006
ZnSb2 (P43212) -0.061, +1020
ZnSb2 (P41212) -0.061, +1020
Cl2 (Cmce) 0.000, +1092
ZnSb (Pbca) -0.098, +1166
Cl2 (P42/ncm) 0.080, +1172
ZnSb (Pnnm) -0.087, +1177
Zn6Sb5 (R-3c) -0.074, +1241
Zn13Sb10 (P-1) -0.079, +1257
Zn3Sb2 (C2/m) -0.063, +1312
Zn3Sb2 (P42/nmc) -0.055, +1320
Zn3Sb2 (Ia-3) -0.028, +1346
Zn3Sb2 (P-3m1) -0.012, +1363
Zn (P63/mmc) 0.000, +1816
Zn (R-3m) 0.007, +1823
Zn (Fm-3m) 0.026, +1842

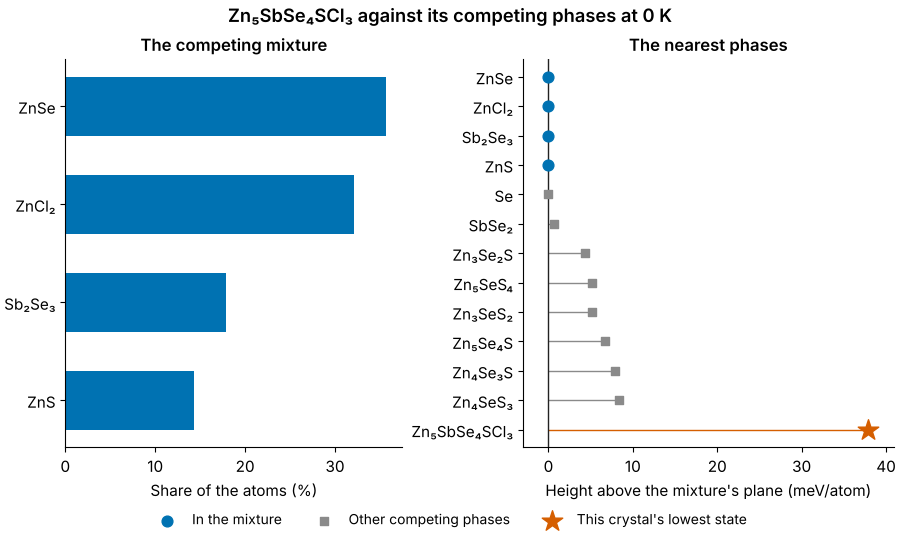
At 0 K the lowest state of Zn5SbSe4SCl3 lies 37.9 meV/atom above the lowest mixture of the competing phases that were tried, which by shares of the atoms is 36% ZnSe, 32% ZnCl2, 18% Sb2Se3 and 14% ZnS. On the right, the lowest form of each nearby phase is set against a plane through the mixture's energies. With fewer phases than elements that plane isn't unique, so the other phases' heights depend on its choice.

## The polymorphs against temperature

A polymorph is one ordered structure, or one framework with all its orderings, and states of nearly the same structure count as one. Its free energy is its static energy, with the free energy of its own orderings if it has any, plus harmonic vibrations, which for a framework are interpolated between those of up to three orderings. The symmetry copies of a framework's lowest ordering don't count as entropy in it, though some may remain where its symmetry wasn't found. Polymorphs don't mix: at each temperature the crystal takes the one of lowest free energy. The harmonic estimate flatters floppy frameworks, above all when hot, and knows nothing of melting. Orderings are worked out for only a few frameworks at most, so any other polymorph has no entropy of mixing, and its free energy is an upper bound.

In this potential, at 100, 200, 300, 450 and 600 K Zn5SbSe4SCl3 is unstable, and would split into Sb2Se3, ZnCl2, ZnS and ZnSe; at 750 and 900 K it is unstable, and would split into ZnS, ZnSe and SbCl3 gas. The products are the lowest mixture of the competing phases at each temperature, as ordered harmonic solids or ideal gases at 1 bar. There are no liquids, so a temperature at which a gas appears is rough. They form no solid solutions, which flatters a hot crystal. Nothing here says how fast it would split.

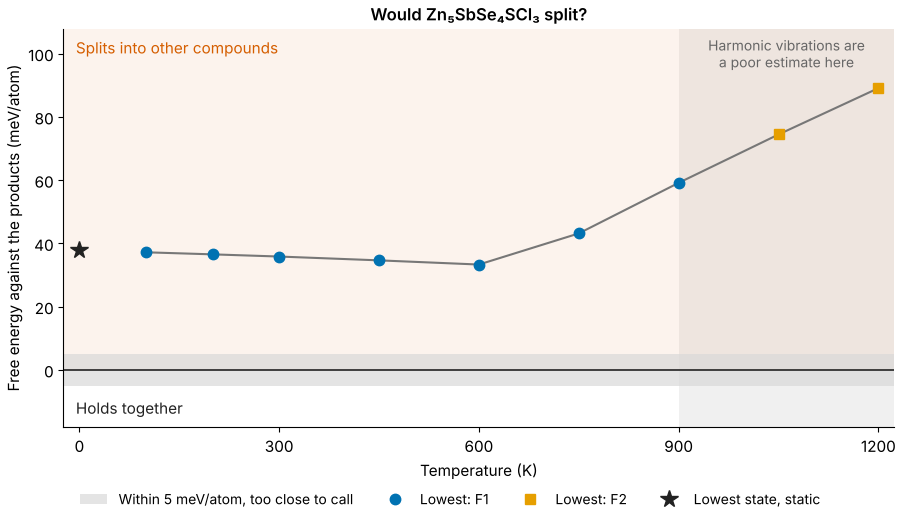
The free energy of the lowest polymorph against the lowest products at each temperature, in the learned potential with harmonic vibrations on both sides. It lies at +35.8 meV/atom at 300 K and +59.1 at 900 K. The products are Sb2Se3, ZnCl2, ZnS and ZnSe at 300 K, and ZnS, ZnSe and SbCl3 gas at 900 K. They form no solid solutions, and nothing is allowed to melt.
